# Piezoelectricity, polarisation and second harmonics: Li4MgN2O8, polymorph F1

The nominal charges in Li4MgN2O8 are Li +1, Mg +2, N +5 and O -2.

Polymorph F1 of Li4MgN2O8 has several orderings, and each that is calculated stands for those nearest to it. At 300 K, ordering F1-1 (P-1) stands for 88% and ordering F1-4 (P1) stands for 11% of the polymorph. Orderings that stand for the other 1% weren't taken further.

## Ordering F1-4 (P1)

### Strained cells

The point group 1 has no inversion centre, so a strain can polarise the crystal. The relaxed cell was strained in each of the six ways, in both senses, with the atoms held at their fractional places. Each cell gave its polarisation as a Berry phase, its stress and its forces, in r²SCAN+rVV10 in our DFT code, on a mesh of 6×4×3 k-points. Shears are engineering strains, and a positive stress is a tension. The phases are along the cell's three vectors, in cycles, and only their changes mean anything. For each cell our DFT code printed the axis, the mesh, and the electronic, ionic and total phases, and returned the stress in GPa, as xx, yy, zz, yz, xz and xy, and the forces in eV/Å:

```
strain xx +1%
b1 6×4×3 0.06605356 159.90076545 159.96681901
b2 6×4×3 0.89019893 156.59569966 157.48589859
b3 6×4×3 -0.10136193 160.09233873 159.99097680
stress 1.3037 0.4795 0.4267 0.1563 -0.0079 -0.0068
Li1 0.00806 -0.00210 0.01783
Li2 0.00992 -0.00399 -0.00298
Li3 0.00130 0.00042 -0.00082
Li4 -0.00626 0.00639 0.00634
Li5 0.00954 -0.00324 -0.00229
Li6 0.00107 0.00039 -0.00131
Li7 -0.00220 -0.00297 -0.00278
Li8 -0.00673 0.00857 0.01889
Li9 -0.00563 -0.00224 -0.02267
Li10 0.00031 -0.00024 0.00874
Li11 0.00171 0.00028 0.00103
Li12 0.00772 0.00058 0.00537
Li13 -0.00721 -0.00227 -0.02310
Li14 0.00061 -0.00026 0.00881
Li15 0.00028 0.00001 0.00060
Li16 0.00016 0.00323 0.00065
N1 0.00758 -0.00022 -0.01967
N2 0.00663 0.00385 0.01339
N3 -0.01111 0.00820 -0.02830
N4 0.00650 0.00699 0.01487
N5 -0.00981 0.00553 -0.03004
N6 -0.00960 -0.01153 0.03166
N7 0.00880 -0.00231 -0.02124
N8 -0.01015 -0.00788 0.03107
O1 0.00346 -0.01832 0.00091
O2 -0.00522 0.00126 -0.05356
O3 0.00069 0.01806 -0.00471
O4 -0.03799 0.00211 0.02605
O5 -0.02408 -0.04311 -0.04356
O6 -0.03479 -0.05372 -0.03478
O7 -0.03697 0.06274 0.03719
O8 -0.03452 0.05063 0.05892
O9 -0.00609 -0.01829 -0.00814
O10 -0.00489 0.00424 -0.05167
O11 0.00119 0.01691 -0.00304
O12 0.04094 -0.00518 0.02436
O13 -0.02336 -0.04376 -0.04337
O14 -0.03390 -0.05258 -0.03403
O15 0.01806 0.02271 0.02000
O16 0.04754 0.06296 0.08388
O17 -0.00615 -0.01810 -0.00847
O18 0.00427 0.00068 0.00630
O19 -0.00808 0.01799 0.01122
O20 -0.03099 -0.00482 0.02302
O21 0.04793 -0.06391 -0.09398
O22 0.02301 -0.03492 -0.02430
O23 0.01830 0.02490 0.01931
O24 0.04394 0.06437 0.08675
O25 0.00295 -0.01888 -0.00038
O26 0.00482 -0.00241 0.00650
O27 -0.00896 0.01617 0.01229
O28 0.03158 0.00274 0.02493
O29 0.05059 -0.06637 -0.09665
O30 0.02443 -0.03597 -0.02521
O31 -0.03576 0.05424 0.03666
O32 -0.02915 0.05238 0.06301
Mg1 -0.00041 -0.00064 0.04983
Mg2 0.00003 0.01588 -0.05802
Mg3 -0.00305 -0.00027 0.05007
Mg4 -0.00090 -0.01489 -0.06141

strain xx -1%
b1 6×4×3 0.06533301 159.90076545 159.96609846
b2 6×4×3 0.89016910 156.59569966 157.48586876
b3 6×4×3 -0.10147969 160.09233873 159.99085905
stress -1.3766 -0.4700 -0.4433 -0.1571 0.0098 0.0069
Li1 -0.00644 0.00262 -0.01800
Li2 -0.00854 0.00348 0.00276
Li3 -0.00084 -0.00005 0.00054
Li4 0.00642 -0.00641 -0.00400
Li5 -0.00848 0.00310 0.00262
Li6 -0.00138 -0.00038 0.00101
Li7 0.00250 0.00547 0.00223
Li8 0.00640 -0.00703 -0.01817
Li9 0.00540 0.00233 0.01988
Li10 -0.00069 -0.00005 -0.00792
Li11 -0.00107 -0.00082 -0.00055
Li12 -0.00733 0.00068 -0.00408
Li13 0.00610 0.00240 0.01940
Li14 -0.00163 0.00042 -0.00814
Li15 0.00034 -0.00062 -0.00035
Li16 -0.00080 -0.00560 -0.00146
N1 -0.00581 -0.00124 0.01458
N2 -0.00751 -0.00241 -0.01606
N3 0.00774 -0.00460 0.02244
N4 -0.00722 -0.00290 -0.01535
N5 0.00882 -0.00464 0.02688
N6 0.00723 0.00915 -0.02729
N7 -0.00657 -0.00068 0.01974
N8 0.00842 0.00447 -0.02581
O1 -0.00329 0.01726 0.00153
O2 0.00482 0.00120 0.05480
O3 -0.00146 -0.02061 0.00472
O4 0.03965 -0.00522 -0.02655
O5 0.02517 0.04552 0.04666
O6 0.03406 0.05570 0.03570
O7 0.03643 -0.06588 -0.03869
O8 0.03316 -0.05134 -0.05830
O9 0.00729 0.01595 0.01179
O10 0.00430 -0.00756 0.05440
O11 -0.00095 -0.01952 0.00508
O12 -0.04368 0.00992 -0.02491
O13 0.02567 0.04841 0.04789
O14 0.03327 0.05404 0.03478
O15 -0.01958 -0.02621 -0.02160
O16 -0.04603 -0.06296 -0.08462
O17 0.00784 0.01637 0.01218
O18 -0.00485 0.00012 -0.00756
O19 0.00949 -0.01409 -0.01517
O20 0.03293 0.00948 -0.02420
O21 -0.04761 0.06495 0.09535
O22 -0.02228 0.03830 0.02693
O23 -0.01913 -0.02958 -0.02099
O24 -0.04346 -0.06517 -0.08939
O25 -0.00383 0.01902 0.00185
O26 -0.00324 0.00026 -0.00671
O27 0.00948 -0.01353 -0.01503
O28 -0.03299 -0.00556 -0.02626
O29 -0.05014 0.06886 0.09900
O30 -0.02447 0.04023 0.02796
O31 0.03520 -0.05754 -0.03801
O32 0.02879 -0.05437 -0.06505
Mg1 0.00067 -0.00136 -0.05499
Mg2 -0.00020 -0.02039 0.06239
Mg3 0.00230 -0.00011 -0.05437
Mg4 0.00166 0.01872 0.06451

strain yy +1%
b1 6×4×3 0.06488539 159.90076545 159.96565084
b2 6×4×3 0.89016219 156.59569966 157.48586185
b3 6×4×3 -0.10145226 160.09233873 159.99088648
stress 0.4693 3.5472 1.0731 -0.1767 -0.0101 -0.0124
Li1 0.00172 -0.01547 -0.01377
Li2 0.00032 0.01559 0.01947
Li3 -0.00230 0.00222 -0.00073
Li4 0.00163 -0.01235 -0.01801
Li5 0.00052 0.01718 0.02046
Li6 -0.00334 0.00212 -0.00010
Li7 0.00025 0.03682 -0.01124
Li8 0.00076 -0.00651 -0.01278
Li9 0.00015 0.01286 0.00887
Li10 -0.00146 -0.00646 0.02053
Li11 0.00327 -0.00203 -0.00028
Li12 0.00072 -0.01682 -0.01793
Li13 -0.00114 0.01117 0.00789
Li14 -0.00145 -0.00509 0.01987
Li15 0.00271 -0.00190 -0.00064
Li16 -0.00165 -0.03411 -0.01329
N1 -0.06424 0.19498 0.09446
N2 -0.05983 -0.20884 -0.09196
N3 0.06750 0.16946 0.09461
N4 -0.05736 -0.20614 -0.09271
N5 0.06513 0.16535 0.08837
N6 0.07449 -0.16316 -0.09768
N7 -0.06106 0.19456 0.08510
N8 0.06998 -0.16542 -0.09746
O1 -0.02658 0.29307 -0.18859
O2 0.00229 0.09186 -0.04161
O3 -0.02576 -0.28920 0.19078
O4 -0.00244 -0.09073 0.03806
O5 -0.06519 -0.12383 -0.08890
O6 -0.18317 -0.58878 -0.00698
O7 -0.19517 0.59184 0.01071
O8 -0.07511 0.11396 0.09152
O9 0.02277 0.29927 -0.19223
O10 0.00058 -0.09366 -0.04691
O11 -0.02571 -0.28595 0.19112
O12 0.00186 0.08993 0.04160
O13 -0.06614 -0.12097 -0.08608
O14 -0.18187 -0.59342 -0.00820
O15 0.15814 0.63639 0.01559
O16 0.08369 0.10906 0.08706
O17 0.02427 0.29466 -0.19037
O18 -0.00342 0.10990 -0.04885
O19 0.02017 -0.30560 0.19149
O20 -0.00588 0.08996 0.04222
O21 0.08079 -0.10661 -0.08988
O22 0.17544 -0.62761 -0.01753
O23 0.16390 0.63821 0.01357
O24 0.07989 0.11008 0.09139
O25 -0.02726 0.28645 -0.18706
O26 -0.00029 -0.10115 -0.04505
O27 0.02447 -0.30336 0.19199
O28 0.00729 -0.08976 0.03806
O29 0.08249 -0.10043 -0.08507
O30 0.17524 -0.62586 -0.01247
O31 -0.18328 0.59607 0.01310
O32 -0.07010 0.11673 0.09437
Mg1 -0.00051 -0.00382 -0.00636
Mg2 -0.00106 -0.02820 0.00989
Mg3 0.00074 -0.00418 -0.00479
Mg4 -0.00044 0.03775 0.00336

strain yy -1%
b1 6×4×3 0.06647834 159.90076545 159.96724379
b2 6×4×3 0.89020582 156.59569966 157.48590549
b3 6×4×3 -0.10139124 160.09233873 159.99094749
stress -0.4809 -3.8076 -1.1339 0.1924 0.0125 0.0132
Li1 0.00016 0.01727 0.01841
Li2 0.00140 -0.01893 -0.02366
Li3 0.00297 -0.00174 0.00046
Li4 -0.00187 0.01630 0.02459
Li5 0.00083 -0.02010 -0.02415
Li6 0.00316 -0.00198 -0.00025
Li7 0.00005 -0.03952 0.00802
Li8 -0.00144 0.01147 0.01835
Li9 -0.00067 -0.01532 -0.01646
Li10 0.00109 0.00707 -0.01702
Li11 -0.00272 0.00143 0.00082
Li12 -0.00004 0.02007 0.02342
Li13 -0.00030 -0.01350 -0.01636
Li14 0.00049 0.00608 -0.01648
Li15 -0.00225 0.00123 0.00090
Li16 0.00108 0.03652 0.00977
N1 0.07975 -0.23601 -0.10937
N2 0.07175 0.25214 0.09713
N3 -0.08573 -0.20233 -0.11085
N4 0.06907 0.25185 0.10053
N5 -0.08106 -0.20083 -0.10159
N6 -0.09289 0.19574 0.11385
N7 0.07726 -0.23746 -0.09559
N8 -0.08719 0.19787 0.11473
O1 0.02845 -0.30759 0.20330
O2 -0.00283 -0.10212 0.04113
O3 0.02660 0.29919 -0.20238
O4 0.00206 0.09949 -0.03996
O5 0.06891 0.12621 0.09464
O6 0.20248 0.64096 0.00661
O7 0.21572 -0.64450 -0.01108
O8 0.07613 -0.11346 -0.09219
O9 -0.02288 -0.31550 0.20846
O10 -0.00098 0.10415 0.04859
O11 0.02758 0.29545 -0.20057
O12 -0.00260 -0.09794 -0.04373
O13 0.07121 0.12507 0.09316
O14 0.20115 0.64555 0.00794
O15 -0.17734 -0.69592 -0.01772
O16 -0.08479 -0.10804 -0.08777
O17 -0.02386 -0.30994 0.20646
O18 0.00294 -0.12104 0.05377
O19 -0.01974 0.32455 -0.20859
O20 0.00569 -0.09793 -0.04510
O21 -0.08300 0.10641 0.08995
O22 -0.19392 0.68518 0.02061
O23 -0.18296 -0.69896 -0.01559
O24 -0.08250 -0.10979 -0.09388
O25 0.02788 -0.29927 0.20056
O26 0.00165 0.11115 0.05037
O27 -0.02525 0.32078 -0.20787
O28 -0.00685 0.09882 -0.04086
O29 -0.08472 0.10082 0.08568
O30 -0.19456 0.68420 0.01512
O31 0.20262 -0.65016 -0.01370
O32 0.07294 -0.11746 -0.09774
Mg1 0.00111 0.00151 0.01148
Mg2 0.00065 0.02764 -0.01783
Mg3 -0.00142 0.00349 0.01064
Mg4 0.00148 -0.03835 -0.01115

strain zz +1%
b1 6×4×3 0.06630720 159.90076545 159.96707265
b2 6×4×3 0.89022326 156.59569966 157.48592292
b3 6×4×3 -0.10143900 160.09233873 159.99089973
stress 0.4244 1.0857 3.1057 -0.2565 -0.0224 0.0021
Li1 0.00451 0.00173 0.03958
Li2 0.00764 -0.00887 -0.04943
Li3 -0.00313 -0.00047 0.00094
Li4 -0.00547 0.01856 0.04776
Li5 0.00664 -0.00833 -0.04879
Li6 -0.00378 -0.00060 0.00086
Li7 0.00043 -0.00220 -0.04645
Li8 -0.00407 0.01490 0.03579
Li9 -0.00355 -0.00864 -0.03700
Li10 -0.00002 0.00134 0.04529
Li11 0.00507 0.00029 -0.00078
Li12 0.00579 0.00285 0.05042
Li13 -0.00378 -0.00855 -0.03785
Li14 0.00038 0.00139 0.04559
Li15 0.00498 0.00012 -0.00111
Li16 0.00007 0.00082 -0.04749
N1 0.05150 -0.18313 -0.05923
N2 0.04630 0.19937 0.04730
N3 -0.06143 -0.17254 -0.05533
N4 0.04723 0.20362 0.05208
N5 -0.06170 -0.17368 -0.04865
N6 -0.06212 0.15672 0.05144
N7 0.05495 -0.18608 -0.05066
N8 -0.06059 0.15933 0.05383
O1 0.07948 0.18051 -0.41139
O2 -0.00385 0.01480 -0.04680
O3 0.07097 -0.18096 0.43235
O4 -0.02238 -0.00748 0.01890
O5 -0.14884 -0.09846 -0.51786
O6 -0.03899 -0.08991 -0.01642
O7 -0.03896 0.09201 0.01350
O8 -0.16581 0.08572 0.50774
O9 -0.09655 0.18259 -0.39560
O10 -0.00327 -0.01439 -0.04673
O11 0.07125 -0.18138 0.43411
O12 0.02366 0.00648 0.02347
O13 -0.14745 -0.09531 -0.50941
O14 -0.03831 -0.08980 -0.01968
O15 0.03063 0.08599 0.03035
O16 0.19224 0.07276 0.48339
O17 -0.09894 0.18292 -0.39836
O18 0.00253 0.01193 0.00617
O19 -0.10314 -0.18043 0.37948
O20 -0.01750 0.00687 0.02336
O21 0.20099 -0.06487 -0.47520
O22 0.03379 -0.09189 -0.02456
O23 0.02784 0.08860 0.02346
O24 0.19711 0.07488 0.48232
O25 0.08623 0.17950 -0.41392
O26 0.00332 -0.01095 0.00627
O27 -0.10238 -0.18253 0.37931
O28 0.01736 -0.00721 0.01796
O29 0.20190 -0.06021 -0.46881
O30 0.03299 -0.09095 -0.02005
O31 -0.04115 0.09223 0.02017
O32 -0.17393 0.08918 0.50225
Mg1 0.00240 -0.00339 0.09926
Mg2 -0.00018 0.00391 -0.10511
Mg3 -0.00059 -0.00193 0.09929
Mg4 0.00158 -0.00673 -0.10143

strain zz -1%
b1 6×4×3 0.06506643 159.90076545 159.96583188
b2 6×4×3 0.89014582 156.59569966 157.48584548
b3 6×4×3 -0.10139834 160.09233873 159.99094039
stress -0.4461 -1.1208 -3.3073 0.2772 0.0261 -0.0024
Li1 -0.00316 -0.00191 -0.03838
Li2 -0.00684 0.00889 0.04951
Li3 0.00375 0.00091 -0.00135
Li4 0.00628 -0.01957 -0.04493
Li5 -0.00617 0.00880 0.04936
Li6 0.00356 0.00065 -0.00134
Li7 -0.00030 0.00442 0.04612
Li8 0.00419 -0.01379 -0.03257
Li9 0.00379 0.00949 0.03184
Li10 -0.00025 -0.00171 -0.04458
Li11 -0.00451 -0.00081 0.00139
Li12 -0.00589 -0.00212 -0.04963
Li13 0.00304 0.00935 0.03189
Li14 -0.00131 -0.00131 -0.04503
Li15 -0.00455 -0.00070 0.00151
Li16 -0.00064 -0.00293 0.04720
N1 -0.05903 0.20597 0.06573
N2 -0.05553 -0.22414 -0.06018
N3 0.06790 0.19848 0.05887
N4 -0.05647 -0.22583 -0.06356
N5 0.07074 0.19697 0.05366
N6 0.07003 -0.17969 -0.05588
N7 -0.06209 0.20761 0.05861
N8 0.06905 -0.18364 -0.05804
O1 -0.08624 -0.19803 0.44184
O2 0.00361 -0.01321 0.04572
O3 -0.07815 0.19512 -0.46282
O4 0.02384 0.00494 -0.01849
O5 0.16557 0.10955 0.56118
O6 0.03913 0.08893 0.01671
O7 0.03921 -0.09231 -0.01371
O8 0.18143 -0.09355 -0.54558
O9 0.10606 -0.20116 0.42489
O10 0.00288 0.01234 0.04706
O11 -0.07744 0.19541 -0.46268
O12 -0.02624 -0.00269 -0.02320
O13 0.16533 0.10848 0.55338
O14 0.03848 0.08838 0.02001
O15 -0.03271 -0.08647 -0.03254
O16 -0.20967 -0.07784 -0.51806
O17 0.10915 -0.20097 0.42807
O18 -0.00327 -0.01154 -0.00662
O19 0.11316 0.20021 -0.40722
O20 0.01887 -0.00313 -0.02382
O21 -0.22040 0.07019 0.50925
O22 -0.03365 0.09256 0.02714
O23 -0.02904 -0.09040 -0.02554
O24 -0.21619 -0.08093 -0.51861
O25 -0.09474 -0.19589 0.44386
O26 -0.00195 0.00946 -0.00571
O27 0.11140 0.20108 -0.40577
O28 -0.01833 0.00500 -0.01837
O29 -0.22122 0.06657 0.50298
O30 -0.03357 0.09237 0.02272
O31 0.04141 -0.09280 -0.02060
O32 0.19151 -0.09850 -0.54162
Mg1 -0.00243 0.00157 -0.10249
Mg2 0.00023 -0.00795 0.10776
Mg3 -0.00049 0.00166 -0.10169
Mg4 -0.00117 0.01012 0.10240

strain yz +2%
b1 6×4×3 0.06591875 159.90076545 159.96668420
b2 6×4×3 0.89004497 156.59569966 157.48574464
b3 6×4×3 -0.10148942 160.09233873 159.99084931
stress 0.2942 -0.4419 -0.5815 3.0089 0.0022 -0.0206
Li1 -0.00830 0.01615 0.01255
Li2 -0.00039 -0.00030 -0.02558
Li3 -0.00886 0.00146 0.00169
Li4 0.01102 -0.00625 0.04517
Li5 -0.02088 0.00103 -0.02197
Li6 -0.00819 0.00219 0.00248
Li7 0.00113 -0.03562 0.00572
Li8 0.00709 0.00746 0.03513
Li9 0.02021 -0.01992 -0.02538
Li10 0.01325 0.05770 0.00035
Li11 0.00379 -0.00278 -0.00253
Li12 -0.01132 0.00637 0.01375
Li13 -0.00506 -0.02100 -0.02725
Li14 -0.01508 0.05637 -0.00004
Li15 0.00492 -0.00323 -0.00249
Li16 -0.00124 -0.03631 -0.00719
N1 0.05811 0.22343 -0.47054
N2 0.05673 -0.19859 0.49231
N3 -0.07814 0.23529 -0.46618
N4 0.05682 -0.20400 0.49966
N5 -0.08389 0.22561 -0.46560
N6 -0.07780 -0.25092 0.43663
N7 0.07438 0.20307 -0.47298
N8 -0.07967 -0.25371 0.44224
O1 -0.01289 -0.48335 0.50997
O2 0.00329 -0.09555 0.03554
O3 -0.00501 0.48090 -0.50917
O4 0.00515 0.08698 -0.02152
O5 -0.14140 -0.31020 -0.25858
O6 -0.10008 -0.01998 -0.25703
O7 -0.11079 0.02746 0.25479
O8 -0.14916 0.30629 0.23262
O9 0.03592 -0.49440 0.51956
O10 0.00185 -0.10437 -0.03623
O11 -0.00212 0.47724 -0.50736
O12 -0.00388 0.08767 0.01797
O13 -0.14211 -0.30662 -0.25202
O14 -0.10150 -0.02297 -0.26003
O15 0.07871 0.03998 0.27404
O16 0.15296 0.29361 0.21128
O17 0.03490 -0.49290 0.51932
O18 -0.00330 -0.10354 0.03233
O19 0.04793 0.49942 -0.51312
O20 -0.00122 0.08938 0.01855
O21 0.15236 -0.29103 -0.19552
O22 0.09542 -0.04343 -0.27645
O23 0.08160 0.03471 0.28099
O24 0.16163 0.29803 0.21239
O25 -0.01760 -0.47978 0.50470
O26 -0.00092 -0.09280 -0.02348
O27 0.04234 0.49657 -0.51434
O28 0.00394 0.08801 -0.02142
O29 0.15426 -0.28192 -0.18592
O30 0.09252 -0.03123 -0.27368
O31 -0.10986 0.03353 0.25702
O32 -0.15468 0.30920 0.23816
Mg1 0.03945 0.00399 -0.00765
Mg2 0.00022 0.00282 0.00849
Mg3 -0.03712 0.00775 -0.00630
Mg4 0.00049 -0.01284 -0.00781

strain yz -2%
b1 6×4×3 0.06547522 159.90076545 159.96624067
b2 6×4×3 0.89032683 156.59569966 157.48602650
b3 6×4×3 -0.10134585 160.09233873 159.99099288
stress -0.3329 0.2970 0.4866 -2.9675 0.0005 0.0198
Li1 0.00957 -0.01512 -0.00706
Li2 0.00124 -0.00011 0.02073
Li3 0.00986 -0.00108 -0.00223
Li4 -0.01025 0.00575 -0.03720
Li5 0.02130 -0.00120 0.01760
Li6 0.00842 -0.00216 -0.00305
Li7 -0.00088 0.03763 -0.01023
Li8 -0.00717 -0.00585 -0.02788
Li9 -0.02014 0.01955 0.01645
Li10 -0.01355 -0.05778 0.00535
Li11 -0.00371 0.00233 0.00329
Li12 0.01115 -0.00466 -0.00804
Li13 0.00412 0.02078 0.01752
Li14 0.01413 -0.05606 0.00560
Li15 -0.00493 0.00273 0.00302
Li16 0.00065 0.03477 0.00197
N1 -0.05995 -0.18715 0.43573
N2 -0.06270 0.16200 -0.46838
N3 0.07617 -0.19474 0.42746
N4 -0.06229 0.17021 -0.47321
N5 0.08485 -0.18764 0.43009
N6 0.07588 0.21088 -0.39817
N7 -0.07618 -0.16824 0.44329
N8 0.07794 0.21275 -0.40334
O1 0.01030 0.44100 -0.46689
O2 -0.00372 0.09608 -0.03897
O3 0.00228 -0.44292 0.46814
O4 -0.00447 -0.08887 0.02389
O5 0.15575 0.33031 0.28148
O6 0.10960 0.03614 0.25986
O7 0.12093 -0.04354 -0.25813
O8 0.16181 -0.32238 -0.24929
O9 -0.02970 0.45041 -0.47463
O10 -0.00245 0.10402 0.03483
O11 0.00066 -0.43937 0.46868
O12 0.00252 -0.08527 -0.01654
O13 0.15793 0.32898 0.27614
O14 0.11137 0.03883 0.26285
O15 -0.08963 -0.06112 -0.27994
O16 -0.16601 -0.30551 -0.22475
O17 -0.02812 0.44986 -0.47440
O18 0.00291 0.10289 -0.03413
O19 -0.04007 -0.45344 0.46862
O20 0.00231 -0.08711 -0.01794
O21 -0.16624 0.30297 0.20890
O22 -0.10471 0.06321 0.28267
O23 -0.09174 -0.05690 -0.28615
O24 -0.17550 -0.31057 -0.22796
O25 0.01349 0.43917 -0.46278
O26 0.00264 0.09170 0.02270
O27 -0.03616 -0.45169 0.47105
O28 -0.00431 -0.08957 0.02285
O29 -0.16815 0.29480 0.19955
O30 -0.10209 0.05158 0.27942
O31 0.11959 -0.05051 -0.26092
O32 0.16846 -0.32654 -0.25759
Mg1 -0.03921 -0.00631 0.01128
Mg2 -0.00029 -0.00685 -0.01403
Mg3 0.03623 -0.00840 0.01074
Mg4 0.00022 0.01716 0.00205

strain xz +2%
b1 6×4×3 0.06579113 159.90076545 159.96655658
b2 6×4×3 0.89053061 156.59569966 157.48623027
b3 6×4×3 -0.10120331 160.09233873 159.99113543
stress -0.0435 -0.0330 -0.1006 -0.0062 1.2851 0.2541
Li1 0.06632 -0.01394 0.01139
Li2 -0.03626 -0.00622 0.02261
Li3 -0.00068 0.00569 0.00840
Li4 0.04368 0.01959 -0.02015
Li5 -0.03500 -0.03061 0.02308
Li6 -0.00350 0.00666 0.00900
Li7 -0.03581 0.00011 -0.00076
Li8 0.06771 0.01604 -0.01606
Li9 -0.07364 0.02914 -0.01435
Li10 0.04407 0.01419 0.00164
Li11 0.00230 -0.01065 -0.00677
Li12 0.04033 -0.01668 0.01730
Li13 -0.07425 0.00310 -0.01336
Li14 0.04389 -0.01101 0.00311
Li15 0.00048 -0.01031 -0.00831
Li16 -0.02925 -0.00006 0.00539
N1 -0.03521 0.05362 0.10393
N2 0.02767 0.05457 0.08765
N3 -0.05402 -0.05828 -0.11378
N4 0.02594 0.05272 0.08973
N5 -0.06689 -0.07517 -0.13720
N6 0.07616 -0.07624 -0.15219
N7 -0.04919 0.07658 0.13717
N8 0.07263 -0.07449 -0.14975
O1 -0.02587 -0.00345 0.15394
O2 -0.13474 0.01439 -0.00744
O3 0.01930 0.00415 0.13457
O4 0.06864 0.01258 -0.06095
O5 -0.09597 -0.13722 -0.31167
O6 -0.05454 -0.07393 -0.10955
O7 0.06140 -0.09171 -0.11124
O8 0.13035 -0.14937 -0.36513
O9 -0.05277 0.01955 -0.18495
O10 -0.13261 0.00764 -0.00818
O11 0.02086 0.00547 0.13487
O12 0.05943 -0.00768 0.06288
O13 -0.09708 -0.13661 -0.30999
O14 -0.05616 -0.08258 -0.11285
O15 0.02840 0.05958 0.09761
O16 0.18975 0.14182 0.39997
O17 -0.05167 0.01626 -0.17988
O18 0.00965 -0.01254 0.00729
O19 0.05430 0.03041 -0.19545
O20 0.06588 -0.00822 -0.04487
O21 -0.22166 0.15493 0.45107
O22 -0.03898 0.08144 0.10629
O23 0.02521 0.05966 0.09231
O24 0.19984 0.15625 0.41123
O25 -0.02693 -0.00151 0.15398
O26 0.01031 -0.01125 0.00955
O27 0.05642 0.02768 -0.19272
O28 0.06087 0.01055 0.03924
O29 -0.22953 0.15706 0.45352
O30 -0.03814 0.07195 0.10124
O31 0.06201 -0.09295 -0.11464
O32 0.14488 -0.16248 -0.38372
Mg1 0.14157 0.03015 -0.00802
Mg2 -0.15342 0.00093 0.01402
Mg3 0.14112 -0.03802 -0.01359
Mg4 -0.15760 -0.00122 0.00355

strain xz -2%
b1 6×4×3 0.06551263 159.90076545 159.96627808
b2 6×4×3 0.88983053 156.59569966 157.48553020
b3 6×4×3 -0.10164572 160.09233873 159.99069301
stress -0.0082 0.0121 -0.0036 -0.0079 -1.2810 -0.2529
Li1 -0.06557 0.01486 -0.01475
Li2 0.03649 0.00658 -0.01989
Li3 0.00093 -0.00518 -0.00868
Li4 -0.04289 -0.02120 0.01922
Li5 0.03490 0.03122 -0.01993
Li6 0.00304 -0.00667 -0.00926
Li7 0.03618 0.00311 0.00393
Li8 -0.06733 -0.01591 0.01376
Li9 0.07406 -0.02864 0.01495
Li10 -0.04428 -0.01461 -0.00475
Li11 -0.00160 0.01013 0.00719
Li12 -0.04085 0.01810 -0.01906
Li13 0.07377 -0.00253 0.01316
Li14 -0.04491 0.01105 -0.00638
Li15 0.00026 0.00963 0.00852
Li16 0.02871 -0.00299 -0.00247
N1 0.03262 -0.04769 -0.09358
N2 -0.03146 -0.06006 -0.10369
N3 0.05809 0.07103 0.12789
N4 -0.02955 -0.05559 -0.10330
N5 0.07353 0.08584 0.15492
N6 -0.06970 0.06438 0.13470
N7 0.04673 -0.07113 -0.12205
N8 -0.06610 0.06160 0.13370
O1 0.02958 0.00336 -0.15226
O2 0.13479 -0.01200 0.01583
O3 -0.01670 -0.00812 -0.13223
O4 -0.06169 -0.01607 0.05747
O5 0.09539 0.14674 0.32746
O6 0.05421 0.07729 0.11151
O7 -0.06123 0.08635 0.10910
O8 -0.13146 0.14022 0.34831
O9 0.05082 -0.02164 0.19065
O10 0.13244 -0.01206 0.01824
O11 -0.01726 -0.00946 -0.13049
O12 -0.06765 0.01398 -0.06711
O13 0.09789 0.14854 0.32738
O14 0.05589 0.08570 0.11467
O15 -0.02871 -0.06311 -0.09973
O16 -0.19270 -0.15232 -0.42565
O17 0.05035 -0.01763 0.18551
O18 -0.01059 0.01296 -0.00907
O19 -0.05568 -0.02638 0.18860
O20 -0.05918 0.01439 0.03984
O21 0.21634 -0.14329 -0.42181
O22 0.04045 -0.07687 -0.10302
O23 -0.02500 -0.06459 -0.09442
O24 -0.20386 -0.16794 -0.43995
O25 0.02926 0.00266 -0.15314
O26 -0.00907 0.00878 -0.00991
O27 -0.05866 -0.02494 0.18718
O28 -0.06695 -0.01380 -0.04366
O29 0.22350 -0.14376 -0.42277
O30 0.03884 -0.06687 -0.09789
O31 -0.06218 0.08775 0.11234
O32 -0.14475 0.15149 0.36253
Mg1 -0.14161 -0.03204 -0.00772
Mg2 0.15342 -0.00716 0.00127
Mg3 -0.14173 0.03772 -0.00126
Mg4 0.15837 0.00677 0.01010

strain xy +2%
b1 6×4×3 0.06566058 159.90076545 159.96642603
b2 6×4×3 0.88930625 156.59569966 157.48500591
b3 6×4×3 -0.10133597 160.09233873 159.99100276
stress 0.0067 -0.0534 -0.0177 -0.0300 0.2546 1.4078
Li1 -0.01093 0.00295 -0.00374
Li2 0.00055 0.00163 0.00329
Li3 0.00185 -0.00891 -0.01082
Li4 0.00952 -0.00064 0.00841
Li5 0.00220 0.00278 -0.01500
Li6 0.00249 -0.00958 -0.01047
Li7 0.00369 -0.00329 0.00053
Li8 0.01153 0.00027 0.00341
Li9 0.00108 -0.00212 0.01422
Li10 -0.00145 0.00351 0.01161
Li11 -0.00043 0.01034 0.00791
Li12 -0.00854 0.00377 -0.00629
Li13 -0.00004 -0.00255 -0.01013
Li14 -0.00231 0.00322 -0.01329
Li15 -0.00029 0.00915 0.00958
Li16 -0.00236 0.00153 -0.00213
N1 0.02317 -0.16081 0.04891
N2 -0.01669 -0.13133 0.04669
N3 0.02341 0.16469 -0.06832
N4 -0.01329 -0.12681 0.04748
N5 0.02230 0.15545 -0.07338
N6 -0.03654 0.19361 -0.06307
N7 0.02138 -0.15735 0.06112
N8 -0.02797 0.18245 -0.06481
O1 -0.02505 -0.02314 -0.02054
O2 0.01479 0.01217 -0.00331
O3 0.02779 -0.02950 -0.01093
O4 -0.00261 -0.01343 -0.00146
O5 -0.07022 -0.15252 -0.11876
O6 -0.14688 -0.39639 -0.10640
O7 0.16761 -0.43980 -0.12348
O8 0.08822 -0.17696 -0.13151
O9 -0.01397 0.01261 0.04321
O10 -0.00751 0.00492 -0.00499
O11 0.02634 -0.03118 -0.00878
O12 -0.00143 0.01808 0.00538
O13 -0.07294 -0.15505 -0.11756
O14 -0.14281 -0.39403 -0.10658
O15 0.07622 0.34375 0.08454
O16 0.11975 0.18967 0.12723
O17 -0.01293 0.01432 0.04351
O18 0.01040 -0.01118 0.00436
O19 0.01360 0.00282 0.05104
O20 -0.00034 -0.02715 0.00180
O21 -0.12407 0.19386 0.13682
O22 -0.10312 0.38999 0.10598
O23 0.08207 0.35276 0.08661
O24 0.12160 0.18511 0.13474
O25 -0.02699 -0.02066 -0.02368
O26 -0.01475 -0.00606 0.00657
O27 0.01028 0.01187 0.04816
O28 -0.00187 0.03512 -0.00620
O29 -0.13055 0.19903 0.13608
O30 -0.10788 0.39487 0.10632
O31 0.15117 -0.41651 -0.12336
O32 0.09224 -0.17286 -0.13800
Mg1 -0.00060 -0.01321 0.03474
Mg2 0.03012 0.00738 0.00017
Mg3 -0.00196 -0.00976 -0.03427
Mg4 -0.02609 -0.01082 0.00088

strain xy -2%
b1 6×4×3 0.06573540 159.90076545 159.96650085
b2 6×4×3 0.89106213 156.59569966 157.48676179
b3 6×4×3 -0.10150710 160.09233873 159.99083164
stress 0.0342 -0.0021 -0.0267 0.0104 -0.2524 -1.4062
Li1 0.01316 -0.00236 0.00399
Li2 0.00152 -0.00189 -0.00380
Li3 -0.00168 0.00910 0.01061
Li4 -0.00988 0.00003 -0.00582
Li5 -0.00057 -0.00255 0.01509
Li6 -0.00317 0.00942 0.01022
Li7 -0.00331 0.00618 -0.00059
Li8 -0.01245 0.00077 -0.00202
Li9 -0.00191 0.00261 -0.01752
Li10 0.00074 -0.00368 -0.01104
Li11 0.00122 -0.01083 -0.00742
Li12 0.00957 -0.00242 0.00755
Li13 -0.00171 0.00305 0.00594
Li14 0.00108 -0.00298 0.01375
Li15 0.00116 -0.00962 -0.00936
Li16 0.00141 -0.00453 0.00182
N1 -0.02068 0.14646 -0.05417
N2 0.01608 0.14363 -0.04975
N3 -0.02857 -0.17653 0.06170
N4 0.01271 0.14107 -0.04816
N5 -0.02529 -0.17016 0.06946
N6 0.03151 -0.17809 0.06891
N7 -0.01836 0.14161 -0.06267
N8 0.02437 -0.17002 0.07161
O1 0.02389 0.02664 0.02189
O2 -0.01507 -0.01140 0.00437
O3 -0.02984 0.02232 0.01209
O4 0.00257 0.01076 -0.00037
O5 0.06888 0.15804 0.12553
O6 0.14622 0.41528 0.11438
O7 -0.16673 0.41773 0.11424
O8 -0.09146 0.17232 0.12735
O9 0.01652 -0.01086 -0.04012
O10 0.00698 -0.00707 0.00785
O11 -0.02742 0.02401 0.01207
O12 0.00040 -0.01365 -0.00738
O13 0.07297 0.16294 0.12575
O14 0.14190 0.41191 0.11429
O15 -0.07386 -0.35649 -0.09060
O16 -0.11757 -0.19470 -0.13398
O17 0.01584 -0.01192 -0.04032
O18 -0.01111 0.01148 -0.00257
O19 -0.01101 -0.00317 -0.05464
O20 0.00033 0.03146 -0.00456
O21 0.12469 -0.18749 -0.12926
O22 0.10642 -0.37404 -0.09789
O23 -0.07929 -0.36721 -0.09261
O24 -0.12091 -0.19142 -0.14334
O25 0.02490 0.02548 0.02396
O26 0.01622 0.00456 -0.00384
O27 -0.00849 -0.01337 -0.05045
O28 0.00224 -0.03747 0.00343
O29 0.13072 -0.19105 -0.12753
O30 0.11021 -0.37759 -0.09795
O31 -0.15171 0.39641 0.11440
O32 -0.09369 0.16619 0.13101
Mg1 0.00145 0.01132 -0.03769
Mg2 -0.03087 -0.01391 0.00191
Mg3 0.00146 0.00947 0.03208
Mg4 0.02720 0.01623 0.00014
```

A change of one cycle is a polarisation of one electron's charge times that vector over the volume. For the strain yy the phases change by -0.00159, -0.00004, -0.00006 over 2%. Multiplying by the unstrained vectors, dividing by 567.08 Å³ and by the strain, and taking 1 e/Å² as 16.022 C/m² gives -0.014, 0.000, -0.001 C/m² along x, y and z. Here and below a 3×6 matrix has the polarisation along x, y and z as rows and the strains xx, yy, zz, yz, xz and xy as columns. With the atoms held, and averaged over the symmetry, the piezoelectric tensor e in C/m² is:

```
 0.006  -0.014   0.011   0.002   0.001  -0.001
 0.000   0.000   0.001  -0.002   0.004  -0.010
 0.002  -0.001  -0.001  -0.001   0.003   0.001
```

Real atoms don't stay put. The strain's forces on them, Λ, shift them by Φ⁻¹Λ, where Φ is the force constants, and the Born charges turn those shifts into a polarisation. The shifts, in Å for a strain of 1, are the following for one atom of each site, along x, y and z:

| Site | xx | yy | zz | yz | xz | xy |
| --- | --- | --- | --- | --- | --- | --- |
| Li1 | 0.08 0.00 0.53 | 0.65 -1.89 -0.73 | 0.87 -0.30 -0.19 | -0.31 0.40 -0.02 | 1.67 -0.61 0.12 | -0.30 -0.04 -0.16 |
| Li2 | 0.32 -0.10 0.09 | 0.53 0.85 0.75 | 0.96 -0.18 0.19 | -0.26 -0.01 -0.41 | -1.50 -0.69 0.46 | 0.22 0.00 -0.11 |
| Li3 | 0.24 0.07 0.01 | -2.19 0.13 0.07 | -0.07 0.04 0.12 | -0.18 -0.11 0.03 | -0.16 0.06 0.14 | -0.03 -0.34 -0.34 |
| Li4 | -0.34 -0.05 -0.30 | 0.85 0.92 -0.07 | 0.27 1.26 -0.09 | 0.13 -0.15 0.72 | 1.58 1.01 -0.42 | 0.15 0.20 0.06 |
| Li5 | 0.32 -0.19 0.10 | 0.39 0.87 0.72 | 0.98 -0.28 0.23 | -0.56 0.12 -0.33 | -1.40 -0.85 0.46 | 0.27 0.06 -0.09 |
| Li6 | 0.28 0.07 -0.02 | -2.25 0.15 0.12 | -0.10 -0.04 0.00 | -0.19 -0.06 0.07 | -0.19 0.08 0.16 | -0.03 -0.31 -0.28 |
| Li7 | -0.23 -0.13 0.30 | 0.55 1.61 -1.00 | 0.59 0.35 -1.47 | -0.06 -0.40 -0.11 | -0.37 0.01 0.28 | 0.01 -0.05 -0.11 |
| Li8 | -0.29 0.07 0.38 | 0.84 1.13 -0.41 | 0.32 1.22 -0.24 | 0.05 -0.17 0.64 | 1.56 0.85 -0.39 | 0.22 0.15 0.05 |
| Li9 | -0.27 0.12 -0.25 | 0.69 0.20 -0.42 | 0.20 -0.70 -0.09 | 0.27 -0.56 -0.21 | -1.27 0.73 -0.18 | 0.22 -0.04 0.16 |
| Li10 | -0.13 0.03 0.24 | 0.76 -0.61 -0.65 | 0.60 0.11 0.73 | 0.02 0.69 -0.01 | 0.60 -0.21 -0.31 | 0.12 -0.04 0.19 |
| Li11 | 0.13 -0.05 -0.01 | 0.63 -0.04 0.01 | -1.35 0.03 -0.05 | 0.53 0.08 0.00 | -0.14 -0.09 -0.17 | -0.17 0.37 0.39 |
| Li12 | 0.16 -0.11 -0.20 | 0.66 -1.52 -0.31 | 1.00 -0.25 -0.03 | -0.42 0.40 -0.07 | 1.65 -0.66 0.27 | -0.33 -0.03 -0.19 |
| Li13 | -0.31 0.16 -0.27 | 0.64 0.16 -0.41 | 0.30 -0.60 -0.14 | -0.06 -0.61 -0.26 | -1.38 0.48 -0.17 | 0.20 -0.02 -0.02 |
| Li14 | -0.08 -0.04 0.26 | 0.52 -0.47 -0.74 | 0.60 0.10 0.72 | -0.31 0.67 0.01 | 0.67 0.02 -0.30 | 0.04 0.04 -0.13 |
| Li15 | 0.15 -0.01 -0.01 | 0.56 -0.17 -0.05 | -1.33 0.01 -0.07 | 0.52 0.01 -0.11 | -0.13 -0.12 -0.18 | -0.17 0.28 0.31 |
| Li16 | -0.10 0.19 0.19 | 0.63 -1.87 -0.94 | 0.60 -0.77 -1.29 | -0.16 -0.20 0.45 | -0.28 -0.11 -0.40 | 0.15 -0.14 0.04 |
| N1 | 0.21 -0.11 0.06 | 0.33 -0.19 -0.01 | -0.52 -0.34 0.23 | -0.13 -0.14 -0.14 | 0.14 -0.18 -0.18 | 0.03 0.17 -0.02 |
| N2 | 0.16 0.00 -0.10 | 0.30 0.51 -0.31 | -0.49 0.39 -0.27 | -0.11 0.09 0.41 | -0.14 -0.10 -0.28 | -0.04 0.20 -0.02 |
| N3 | -0.05 0.01 0.16 | -1.12 -0.72 0.11 | -0.29 -0.48 0.22 | 0.32 -0.05 -0.20 | 0.15 0.17 0.18 | -0.04 -0.19 0.05 |
| N4 | 0.15 0.25 -0.13 | 0.27 0.17 -0.32 | -0.43 0.28 -0.27 | -0.12 0.04 0.28 | -0.13 -0.19 -0.24 | -0.04 0.15 -0.07 |
| N5 | -0.06 -0.03 0.20 | -0.98 -0.72 0.09 | -0.23 -0.44 0.41 | 0.30 0.01 -0.24 | 0.21 0.23 0.14 | -0.07 -0.26 0.03 |
| N6 | -0.08 -0.01 -0.18 | -1.01 0.69 0.53 | -0.18 0.57 -0.29 | 0.23 0.09 0.04 | -0.50 0.26 0.17 | -0.12 -0.18 0.07 |
| N7 | 0.28 -0.17 0.10 | 0.08 -0.22 -0.06 | -0.57 -0.35 0.33 | -0.15 -0.08 -0.08 | 0.16 -0.16 -0.11 | -0.01 0.26 0.02 |
| N8 | -0.13 0.10 -0.18 | -0.93 0.60 0.47 | -0.19 0.55 -0.17 | 0.26 0.07 -0.04 | -0.45 0.27 0.10 | -0.11 -0.19 0.03 |
| O1 | 0.19 -0.26 -0.02 | -1.92 0.19 -0.42 | 0.04 -0.27 -0.58 | -0.05 -0.48 0.39 | 0.29 0.19 0.22 | -0.88 0.05 -0.23 |
| O2 | -0.16 -0.23 -0.45 | 0.55 1.75 0.87 | 0.58 0.57 0.22 | -0.12 -0.37 -0.08 | -0.51 -0.20 0.19 | 0.18 0.13 -0.04 |
| O3 | 0.16 0.44 -0.01 | -2.09 -0.08 0.11 | -0.03 0.24 0.59 | 0.02 0.40 -0.24 | -0.56 0.23 0.18 | 0.86 0.05 -0.24 |
| O4 | -0.32 0.05 0.27 | 0.84 -1.19 0.03 | 0.67 -0.35 -0.05 | -0.15 0.40 -0.24 | 0.62 -0.22 -0.02 | -0.12 -0.05 -0.15 |
| O5 | -0.25 0.01 -0.02 | 0.81 -0.14 -0.59 | 0.32 -0.04 -1.55 | -0.89 -0.11 0.17 | 1.05 -0.84 -0.75 | -0.12 -0.25 -0.04 |
| O6 | -0.05 -0.14 0.26 | -3.42 -1.10 0.38 | 0.14 -0.53 0.36 | -0.22 0.08 -0.66 | 0.40 0.15 0.05 | 0.07 -0.66 -0.05 |
| O7 | 0.03 0.15 -0.16 | -3.30 1.04 0.20 | 0.18 0.67 -0.31 | -0.35 -0.03 0.57 | -0.70 0.15 0.09 | -0.18 -0.58 0.01 |
| O8 | -0.16 0.01 0.01 | 1.02 0.00 0.34 | -0.12 -0.15 1.41 | -0.72 0.06 -0.03 | -0.42 -0.65 -0.60 | 0.52 -0.16 0.13 |
| O9 | 0.12 -0.30 -0.11 | 0.48 -0.12 -0.13 | -1.33 -0.26 -0.36 | 0.38 -0.39 0.32 | 0.19 -0.05 -0.14 | -0.77 -0.11 0.29 |
| O10 | -0.16 0.12 -0.46 | 0.55 -1.38 0.89 | 0.58 -0.51 0.20 | -0.13 -0.23 -0.37 | -0.52 -0.27 0.18 | 0.14 0.09 -0.07 |
| O11 | 0.17 0.19 0.01 | -2.08 0.22 0.09 | -0.04 0.41 0.65 | 0.01 0.40 -0.14 | -0.54 0.33 0.13 | 0.85 0.10 -0.19 |
| O12 | 0.07 -0.14 0.10 | 0.47 1.36 0.25 | 0.48 0.34 0.29 | -0.11 0.19 0.41 | 0.66 0.16 0.03 | 0.16 0.07 0.13 |
| O13 | -0.15 -0.22 -0.01 | 0.76 0.25 -0.59 | 0.37 -0.05 -1.53 | -0.94 0.02 0.30 | 1.03 -0.74 -0.80 | -0.18 -0.20 0.02 |
| O14 | -0.06 -0.08 0.22 | -3.31 -1.20 0.49 | 0.15 -0.58 0.18 | -0.11 0.01 -0.72 | 0.30 0.10 -0.03 | 0.18 -0.62 -0.01 |
| O15 | 0.54 0.21 -0.31 | 2.17 0.89 -0.53 | -1.50 0.47 -0.01 | 0.52 -0.03 0.71 | -0.78 -0.01 -0.13 | -0.93 0.65 0.12 |
| O16 | -0.20 0.46 0.27 | -0.50 -0.99 0.07 | 0.33 -0.54 1.06 | 0.61 0.11 -0.03 | -0.12 0.43 0.68 | 0.51 0.16 -0.15 |
| O17 | 0.10 -0.36 -0.09 | 0.48 0.07 0.01 | -1.38 -0.17 -0.12 | 0.38 -0.40 0.23 | 0.18 -0.07 -0.23 | -0.75 -0.14 0.30 |
| O18 | -0.15 0.09 0.06 | 0.66 0.91 -1.20 | 0.46 -0.05 -0.35 | -0.05 -0.45 0.17 | -0.38 0.05 0.06 | 0.19 -0.08 0.05 |
| O19 | 0.11 0.32 0.03 | 0.33 -0.10 0.66 | -1.42 0.31 0.34 | 0.46 0.48 -0.48 | -0.48 0.05 -0.22 | 0.43 -0.12 0.27 |
| O20 | -0.31 -0.09 0.09 | 0.99 1.31 0.27 | 0.61 0.33 0.28 | -0.10 0.19 0.43 | 0.75 0.08 -0.05 | 0.17 -0.17 0.11 |
| O21 | -0.20 -0.19 -0.34 | -0.19 0.86 0.64 | 0.68 0.70 -0.84 | 0.44 -0.19 -0.21 | -0.36 0.49 0.56 | -0.61 0.14 -0.13 |
| O22 | 0.58 -0.09 0.13 | 1.90 -0.90 0.07 | -1.43 -0.54 0.01 | 0.42 -0.06 -0.62 | 0.47 -0.04 -0.10 | 0.53 0.62 0.07 |
| O23 | 0.45 -0.01 -0.21 | 2.30 1.18 -0.51 | -1.71 0.63 -0.10 | 0.63 -0.01 0.90 | -0.82 0.09 -0.17 | -0.89 0.69 0.13 |
| O24 | -0.26 0.44 0.31 | 0.04 -1.26 -0.04 | 0.57 -0.57 1.15 | 0.67 0.20 -0.12 | 0.00 0.65 0.57 | 0.52 0.03 -0.16 |
| O25 | 0.22 -0.32 0.01 | -2.01 0.28 -0.38 | 0.10 -0.21 -0.42 | -0.05 -0.54 0.37 | 0.26 0.28 0.33 | -0.88 0.06 -0.28 |
| O26 | -0.16 0.02 0.04 | 0.66 -1.20 -1.13 | 0.45 -0.33 -0.34 | -0.06 -0.42 -0.25 | -0.39 0.02 0.03 | 0.08 -0.07 0.05 |
| O27 | 0.04 0.28 0.06 | 0.41 -0.09 0.65 | -1.42 0.30 0.20 | 0.46 0.43 -0.46 | -0.43 -0.05 -0.21 | 0.44 -0.10 0.31 |
| O28 | 0.04 0.07 0.25 | 0.27 -1.22 0.02 | 0.58 -0.37 -0.10 | -0.15 0.40 -0.19 | 0.70 -0.29 0.08 | -0.13 0.13 -0.11 |
| O29 | -0.32 -0.42 -0.38 | -0.06 1.17 0.72 | 0.74 0.73 -0.93 | 0.50 -0.05 -0.12 | -0.35 0.63 0.63 | -0.65 0.15 -0.12 |
| O30 | 0.56 -0.18 0.13 | 2.07 -0.82 0.02 | -1.32 -0.51 0.11 | 0.47 0.00 -0.41 | 0.51 -0.02 -0.13 | 0.41 0.68 0.19 |
| O31 | -0.30 0.14 -0.17 | -2.84 1.13 0.09 | 0.22 0.66 -0.13 | -0.20 0.01 0.43 | -0.47 0.23 -0.06 | -0.21 -0.58 -0.05 |
| O32 | 0.07 -0.02 0.10 | 0.20 -0.28 0.17 | -0.44 -0.24 1.41 | -0.83 0.22 -0.06 | -0.35 -0.74 -0.50 | 0.51 0.02 0.13 |
| Mg1 | -0.19 0.01 0.35 | 0.58 -0.07 1.20 | 0.57 -0.03 1.57 | 0.05 0.11 -0.27 | 0.72 -0.14 0.49 | 0.13 -0.03 0.14 |
| Mg2 | -0.09 0.03 -0.71 | 0.68 0.18 -0.07 | 0.61 -0.29 -1.08 | -0.13 -0.04 0.57 | -0.47 -0.11 -0.35 | 0.28 -0.01 0.12 |
| Mg3 | -0.19 -0.03 0.35 | 0.56 -0.06 1.25 | 0.59 -0.02 1.58 | -0.21 0.13 -0.30 | 0.69 -0.02 0.48 | 0.11 0.02 -0.23 |
| Mg4 | -0.17 -0.03 -0.54 | 0.52 -0.17 -0.38 | 0.59 0.04 -1.33 | -0.08 -0.13 -0.37 | -0.54 -0.10 0.36 | -0.15 0.00 -0.16 |

They add this to e, in C/m²:

```
 0.016   0.064   0.071  -0.010   0.008   0.006
 0.005  -0.036   0.001   0.020  -0.006   0.014
 0.006  -0.004  -0.013  -0.008   0.023  -0.026
```

So the whole tensor is:

```
 0.022   0.050   0.082  -0.008   0.009   0.006
 0.005  -0.036   0.002   0.018  -0.003   0.004
 0.008  -0.005  -0.014  -0.010   0.026  -0.024
```

Its largest entry has a size of 0.08 ± 0.01 C/m². Worked out again, it changes by 0.002 with every frequency raised by 0.06%, as the tests moved the first frozen mode, with its noise added in quadrature.

The same shifts lower the elastic constants by ΛᵀΦ⁻¹Λ/V, from a mean of 274.1 GPa for C₁₁, C₂₂ and C₃₃ with the atoms held to 99.8. At zero field, in GPa, they are:

```
118.6   33.7   16.4    1.4   -0.5    0.3
 33.7   96.9   45.4    2.0   -1.5    0.9
 16.4   45.4   83.9   -6.1   -1.7    0.1
  1.4    2.0   -6.1   55.7    0.9   -0.2
 -0.5   -1.5   -1.7    0.9   14.0    4.0
  0.3    0.9    0.1   -0.2    4.0   39.4
```

The response to a stress is d = e C⁻¹, in pC/N:

```
 0.04   0.07   0.94  -0.06   0.76   0.06
 0.16  -0.61   0.35   0.39  -0.27   0.13
 0.09   0.04  -0.18  -0.23   2.11  -0.83
```

Over all directions, the largest longitudinal coefficient, the charge on two faces for a force across them, is 1.4 ± 0.1 pC/N, along (0.65, -0.13, 0.74). Worked out again, it changes by 0.03 with every frequency raised by 0.06%, as the tests moved the first frozen mode, with its noise added in quadrature. The strained cells' mesh, cutoff and step weren't tested, and aren't in these error bars. In Kelvin's form, which doubles the shear constants, the lowest eigenvalue of the elastic constants is 26.6 GPa.

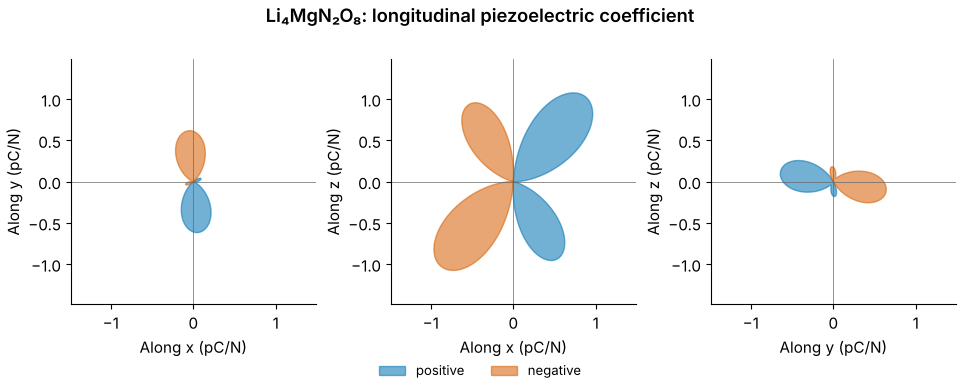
The longitudinal piezoelectric coefficient of ordering F1-4 (P1) in the three Cartesian planes. The distance from the centre is its size along that direction, and the colour its sign. A plane that looks empty has almost none.

### Polarisation

The point group 1 is polar. A polarisation has a meaning only against a non-polar reference, and the nearest centrosymmetric arrangement that was found in this cell needs an atom to move by 1.54 Å, so none is given.

### Second harmonics

Third-order perturbation theory in r²SCAN gives the electrons' static second-order susceptibility, half of which is the second-harmonic tensor. In pm/V, with the harmonic's polarisation as rows and the pump's pairs xx, yy, zz, yz, xz and xy as columns, it returned the susceptibility:

```
 0.2788   0.3129  -0.1916  -0.2453   0.6932   0.3115
 0.3115   0.3995   0.5272   1.5647  -0.2453   0.3129
 0.6932   1.5647   1.1299   0.5272  -0.1916  -0.2453
```

Halved and averaged over the symmetry, that is:

```
 0.139   0.156  -0.096  -0.123   0.347   0.156
 0.156   0.200   0.264   0.782  -0.123   0.156
 0.347   0.782   0.565   0.264  -0.096  -0.123
```

The largest static second-harmonic coefficient is d₂₄ = 0.7824 ± 0.0001 pm/V, and the root mean square for a powder is 0.753. That error bar is the program's own estimate, and leaves out the cutoff and the relaxation's tolerance, which can matter more. These are the limits at long wavelength. The indices' dispersion, which decides whether the phases can be matched, isn't included.

These values belong to single orderings and aren't averaged. A disordered crystal that holds each ordering and its inverse equally has no net piezoelectricity, polarisation or second harmonic.

The error bars are numerical, and rounded up. They leave out the functional's own error, which is usually the larger, and all effects of temperature.

These are this log's own runs. The modes and the unstrained crystal's tensors are from those of the earlier logs, whose wall times name their builds.

```
Our DFT code, r²SCAN+rVV10, the stress and forces of a strained cell: 60 atoms (P1 at rest), 6×4×3 k-points, 500 eV, 23 s (median of 12 runs) on one NVIDIA H100 GPU
```

## Limits

All values are at 0 K, for a single domain.
